# Carrier masses and polarons: Ti2Sn3S7O28, polymorph F1

The bands are VASP's, in r²SCAN, with a Hubbard U where the polymorph has one.

The nominal charges in Ti2Sn3S7O28 are Ti +4, Sn +2, S +6 and O -2.

## Carrier masses and polarons of Ti2Sn3S7O28 (F1)

The values are those of one ordering, F1-1, which stands for 59% of the polymorph at 300 K. The other orderings are left out, and so is the scattering by disorder.

### The bands

The cell, in Å, is the one relaxed in r²SCAN+rVV10, with 40 atoms. Tensors below are in its Cartesian frame, directions in square brackets are the nearest short multiples of its vectors, within 8°, and k-points are fractions of its reciprocal vectors.

```
    4.9295     0.0027     0.0084
   -0.7945     9.4404    -0.0165
   -1.2700    -3.0837    11.8005
```

The density was found in r²SCAN without spin–orbit coupling, in VASP, with plane waves to 500 eV on a 5×3×3 mesh. rVV10, which serves the forces, is left out.

VASP printed these iterations, with the energy, its change and the residuals:

```
       N       E                     dE             d eps       ncg     rms          rms(c)
DAV:   1    -0.396805129912E+03   -0.39681E+03   -0.75194E+00 15272   0.384E+01    0.542E+00
DAV:   2    -0.396305183149E+03    0.49995E+00   -0.18591E+00 15560   0.204E+01    0.340E+00
DAV:   3    -0.396200293497E+03    0.10489E+00   -0.35655E-01 15872   0.821E+00    0.192E+00
DAV:   4    -0.396204504610E+03   -0.42111E-02   -0.15042E-01 16008   0.435E+00    0.793E-01
DAV:   5    -0.396205186553E+03   -0.68194E-03   -0.39928E-02 15960   0.236E+00    0.434E-01
DAV:   6    -0.396205172390E+03    0.14163E-04   -0.92101E-03 15872   0.120E+00    0.169E-01
DAV:   7    -0.396205313108E+03   -0.14072E-03   -0.29601E-03 13392   0.566E-01    0.111E-01
DAV:   8    -0.396205334765E+03   -0.21657E-04   -0.76041E-04 10696   0.379E-01    0.474E-02
DAV:   9    -0.396205325207E+03    0.95578E-05   -0.49841E-04  9424   0.206E-01    0.141E-02
DAV:  10    -0.396205342729E+03   -0.17522E-04   -0.74204E-05  6640   0.168E-01    0.978E-03
DAV:  11    -0.396205336067E+03    0.66626E-05   -0.54229E-05  6624   0.120E-01
   1 F= -.39620534E+03 E0= -.39620534E+03  d E =-.381651E-18
```

Transport needs the bands' slopes within a few kT of each edge, which a uniform mesh smooths over where a valley is narrow. So the levels were found on an 8×6×4 mesh. No band bends sharply enough near an edge to need a finer spacing there. The mesh has 100 distinct k-points. 6 valence and 6 conduction bands come within 1.2 eV of the edges, and BoltzTraP2 fitted each by a Fourier series that reaches 101 Å in real space. The density, the levels and the fit took 5328 s on 16 CPUs (AMD EPYC).

These are the levels in eV that VASP returned at those k-points, beginning with the nearest to either edge. V1 is the highest valence level and C1 the lowest conduction level.

| k | V3 | V2 | V1 | C1 | C2 | C3 |
| --- | --- | --- | --- | --- | --- | --- |
| (0, 0.5, 0.5) | 1.1588 | 1.7168 | 2.1256 | 4.3733 | 4.8222 | 4.8738 |
| (0, 0.5, 0) | 1.1577 | 1.7236 | 2.1232 | 4.3731 | 4.8227 | 4.8795 |
| (0, 0.5, 0.25) | 1.1583 | 1.7202 | 2.1244 | 4.3733 | 4.8224 | 4.8768 |
| (0, 0.333, 0) | 1.1438 | 1.7045 | 2.1151 | 4.3737 | 4.8235 | 4.8799 |
| (0, 0.333, 0.25) | 1.1443 | 1.7015 | 2.1160 | 4.3737 | 4.8232 | 4.8797 |
| (0, 0.333, 0.5) | 1.1451 | 1.6971 | 2.1176 | 4.3737 | 4.8230 | 4.8756 |
| (0, 0.333, −0.25) | 1.1446 | 1.7001 | 2.1168 | 4.3737 | 4.8233 | 4.8759 |
| (0, 0.167, 0) | 1.1120 | 1.6662 | 2.0988 | 4.3746 | 4.8252 | 4.8808 |
| (0, 0.167, 0.25) | 1.1128 | 1.6625 | 2.0999 | 4.3746 | 4.8250 | 4.8821 |
| (0, 0.167, 0.5) | 1.1139 | 1.6576 | 2.1017 | 4.3746 | 4.8249 | 4.8794 |
| (0, 0.167, −0.25) | 1.1133 | 1.6613 | 2.1008 | 4.3747 | 4.8252 | 4.8780 |
| (0, 0, 0) | 1.0929 | 1.6471 | 2.0907 | 4.3751 | 4.8262 | 4.8813 |
| (0, 0, 0.25) | 1.0950 | 1.6423 | 2.0923 | 4.3751 | 4.8260 | 4.8812 |
| (0, 0, 0.5) | 1.0970 | 1.6376 | 2.0938 | 4.3751 | 4.8261 | 4.8815 |
| (0.125, 0.333, 0.5) | 1.1338 | 1.6909 | 2.1094 | 4.4135 | 4.8178 | 4.8568 |
| (0.125, 0.333, 0.25) | 1.1323 | 1.6939 | 2.1082 | 4.4134 | 4.8191 | 4.8567 |
| (0.125, 0.333, −0.25) | 1.1331 | 1.6967 | 2.1074 | 4.4134 | 4.8209 | 4.8552 |
| (0.125, 0.333, 0) | 1.1315 | 1.6995 | 2.1061 | 4.4132 | 4.8221 | 4.8550 |
| (0.125, 0.167, 0.5) | 1.1047 | 1.6553 | 2.1017 | 4.4156 | 4.8171 | 4.8625 |
| (0.125, 0.167, −0.25) | 1.1034 | 1.6607 | 2.1007 | 4.4155 | 4.8186 | 4.8606 |
| (0.125, 0.167, 0.25) | 1.1019 | 1.6598 | 2.1002 | 4.4155 | 4.8194 | 4.8602 |
| (0.125, 0.5, 0.25) | 1.1457 | 1.7109 | 2.0994 | 4.4177 | 4.8181 | 4.8539 |
| (0.125, 0.5, 0.5) | 1.1471 | 1.7100 | 2.0994 | 4.4177 | 4.8194 | 4.8527 |
| (0.125, 0.167, 0) | 1.1009 | 1.6651 | 2.0991 | 4.4154 | 4.8209 | 4.8584 |
| (0.125, 0.5, −0.25) | 1.1462 | 1.7156 | 2.0962 | 4.4176 | 4.8227 | 4.8527 |
| (0.125, 0.5, 0) | 1.1448 | 1.7163 | 2.0961 | 4.4175 | 4.8211 | 4.8541 |
| (0.125, 0, 0.5) | 1.0940 | 1.6387 | 2.0841 | 4.4218 | 4.8183 | 4.8638 |
| (0.125, 0, 0.25) | 1.0867 | 1.6426 | 2.0834 | 4.4218 | 4.8199 | 4.8600 |
| (0.125, 0, −0.25) | 1.0914 | 1.6435 | 2.0832 | 4.4219 | 4.8173 | 4.8643 |
| (0.125, −0.333, 0.25) | 1.1331 | 1.6946 | 2.0826 | 4.4240 | 4.8177 | 4.8544 |
| (0.125, 0, 0) | 1.0845 | 1.6476 | 2.0824 | 4.4218 | 4.8189 | 4.8609 |
| (0.125, −0.333, 0.5) | 1.1351 | 1.6941 | 2.0817 | 4.4240 | 4.8213 | 4.8534 |
| (0.125, −0.333, 0) | 1.1319 | 1.6993 | 2.0794 | 4.4240 | 4.8181 | 4.8573 |
| (0.125, −0.333, −0.25) | 1.1341 | 1.6989 | 2.0786 | 4.4240 | 4.8216 | 4.8563 |
| (0.125, −0.167, 0.25) | 1.1052 | 1.6604 | 2.0746 | 4.4261 | 4.8191 | 4.8570 |
| (0.125, −0.167, 0.5) | 1.1096 | 1.6584 | 2.0742 | 4.4261 | 4.8208 | 4.8590 |
| (0.125, −0.167, −0.25) | 1.1077 | 1.6627 | 2.0722 | 4.4260 | 4.8185 | 4.8624 |
| (0.125, −0.167, 0) | 1.1029 | 1.6649 | 2.0726 | 4.4261 | 4.8170 | 4.8605 |
| (0.25, 0.167, 0.5) | 1.0873 | 1.6570 | 2.0598 | 4.4963 | 4.7889 | 4.8213 |
| (0.25, 0.167, −0.25) | 1.0868 | 1.6626 | 2.0577 | 4.4962 | 4.7886 | 4.8234 |
| (0.25, 0.167, 0.25) | 1.0839 | 1.6587 | 2.0570 | 4.4963 | 4.7903 | 4.8193 |
| (0.25, 0.167, 0) | 1.0832 | 1.6643 | 2.0550 | 4.4961 | 4.7899 | 4.8217 |
| (0.25, 0.333, 0.5) | 1.1044 | 1.6847 | 2.0525 | 4.4908 | 4.7859 | 4.8202 |
| (0.25, 0.333, 0.25) | 1.1027 | 1.6850 | 2.0520 | 4.4908 | 4.7898 | 4.8176 |
| (0.25, 0, −0.25) | 1.0809 | 1.6480 | 2.0491 | 4.5066 | 4.7882 | 4.8271 |
| (0.25, 0, 0.5) | 1.0851 | 1.6435 | 2.0480 | 4.5066 | 4.7880 | 4.8252 |
| (0.25, 0, 0) | 1.0710 | 1.6498 | 2.0474 | 4.5065 | 4.7862 | 4.8257 |
| (0.25, 0.333, −0.25) | 1.1045 | 1.6908 | 2.0474 | 4.4906 | 4.7895 | 4.8207 |
| (0.25, 0.333, 0) | 1.1028 | 1.6910 | 2.0470 | 4.4906 | 4.7934 | 4.8183 |
| (0.25, 0, 0.25) | 1.0764 | 1.6453 | 2.0464 | 4.5066 | 4.7859 | 4.8241 |
| (0.25, 0.5, 0.25) | 1.1133 | 1.6981 | 2.0367 | 4.4956 | 4.7845 | 4.8211 |
| (0.25, 0.5, 0.5) | 1.1151 | 1.6995 | 2.0333 | 4.4955 | 4.7831 | 4.8221 |
| (0.25, −0.167, 0) | 1.0798 | 1.6628 | 2.0323 | 4.5114 | 4.7851 | 4.8273 |
| (0.25, 0.5, 0) | 1.1122 | 1.7031 | 2.0320 | 4.4954 | 4.7917 | 4.8204 |
| (0.25, −0.167, 0.25) | 1.0865 | 1.6592 | 2.0308 | 4.5114 | 4.7820 | 4.8261 |
| (0.25, −0.167, −0.25) | 1.0866 | 1.6623 | 2.0304 | 4.5114 | 4.7883 | 4.8284 |
| (0.25, −0.167, 0.5) | 1.0926 | 1.6588 | 2.0289 | 4.5114 | 4.7853 | 4.8270 |
| (0.25, 0.5, −0.25) | 1.1141 | 1.7047 | 2.0284 | 4.4953 | 4.7907 | 4.8212 |
| (0.25, −0.333, 0.25) | 1.1038 | 1.6856 | 2.0260 | 4.5058 | 4.7812 | 4.8247 |
| (0.25, −0.333, 0) | 1.1007 | 1.6894 | 2.0247 | 4.5058 | 4.7873 | 4.8252 |
| (0.25, −0.333, 0.5) | 1.1067 | 1.6870 | 2.0214 | 4.5058 | 4.7834 | 4.8250 |
| (0.25, −0.333, −0.25) | 1.1037 | 1.6908 | 2.0202 | 4.5058 | 4.7897 | 4.8253 |
| (0.375, 0, −0.25) | 1.0703 | 1.6507 | 1.9940 | 4.5541 | 4.7341 | 4.8102 |
| (0.375, 0, 0.5) | 1.0733 | 1.6483 | 1.9936 | 4.5541 | 4.7324 | 4.8097 |
| (0.375, 0.167, 0.5) | 1.0705 | 1.6606 | 1.9933 | 4.5435 | 4.7308 | 4.8099 |
| (0.375, 0.167, 0.25) | 1.0692 | 1.6594 | 1.9918 | 4.5435 | 4.7334 | 4.8085 |
| (0.375, 0, 0) | 1.0674 | 1.6501 | 1.9897 | 4.5540 | 4.7340 | 4.8094 |
| (0.375, 0, 0.25) | 1.0708 | 1.6477 | 1.9893 | 4.5540 | 4.7323 | 4.8088 |
| (0.375, 0.167, −0.25) | 1.0707 | 1.6636 | 1.9880 | 4.5434 | 4.7337 | 4.8100 |
| (0.375, 0.167, 0) | 1.0693 | 1.6623 | 1.9865 | 4.5435 | 4.7362 | 4.8089 |
| (0.375, −0.167, −0.25) | 1.0675 | 1.6605 | 1.9841 | 4.5546 | 4.7375 | 4.8123 |
| (0.375, −0.167, 0) | 1.0674 | 1.6598 | 1.9833 | 4.5547 | 4.7361 | 4.8111 |
| (0.375, 0.333, 0.25) | 1.0754 | 1.6810 | 1.9825 | 4.5339 | 4.7342 | 4.8107 |
| (0.375, −0.167, 0.5) | 1.0731 | 1.6590 | 1.9784 | 4.5546 | 4.7335 | 4.8121 |
| (0.375, 0.333, 0.5) | 1.0775 | 1.6828 | 1.9777 | 4.5337 | 4.7304 | 4.8124 |
| (0.375, −0.167, 0.25) | 1.0724 | 1.6582 | 1.9777 | 4.5546 | 4.7322 | 4.8109 |
| (0.375, 0.333, 0) | 1.0760 | 1.6838 | 1.9767 | 4.5339 | 4.7401 | 4.8099 |
| (0.375, −0.333, 0) | 1.0736 | 1.6813 | 1.9738 | 4.5447 | 4.7401 | 4.8124 |
| (0.375, 0.333, −0.25) | 1.0779 | 1.6857 | 1.9718 | 4.5336 | 4.7365 | 4.8115 |
| (0.375, 0.5, 0.25) | 1.0827 | 1.6909 | 1.9710 | 4.5345 | 4.7342 | 4.8128 |
| (0.375, 0.5, 0) | 1.0818 | 1.6930 | 1.9704 | 4.5344 | 4.7420 | 4.8118 |
| (0.375, −0.333, 0.25) | 1.0773 | 1.6798 | 1.9687 | 4.5448 | 4.7333 | 4.8128 |
| (0.375, −0.333, −0.25) | 1.0729 | 1.6830 | 1.9684 | 4.5446 | 4.7403 | 4.8138 |
| (0.5, 0, 0.5) | 1.0684 | 1.6489 | 1.9660 | 4.5630 | 4.7064 | 4.8055 |
| (0.375, 0.5, 0.5) | 1.0843 | 1.6931 | 1.9626 | 4.5342 | 4.7319 | 4.8142 |
| (0.375, 0.5, −0.25) | 1.0829 | 1.6953 | 1.9621 | 4.5342 | 4.7398 | 4.8132 |
| (0.375, −0.333, 0.5) | 1.0776 | 1.6815 | 1.9631 | 4.5446 | 4.7333 | 4.8141 |
| (0.5, 0, 0.25) | 1.0703 | 1.6485 | 1.9623 | 4.5631 | 4.7088 | 4.8046 |
| (0.5, 0.167, 0.25) | 1.0654 | 1.6585 | 1.9613 | 4.5571 | 4.7114 | 4.8062 |
| (0.5, 0.5, 0.5) | 1.0760 | 1.6903 | 1.9322 | 4.5391 | 4.7136 | 4.8107 |
| (0.5, 0.5, 0.25) | 1.0750 | 1.6896 | 1.9393 | 4.5393 | 4.7181 | 4.8094 |
| (0.5, 0.5, 0) | 1.0742 | 1.6890 | 1.9463 | 4.5395 | 4.7226 | 4.8079 |
| (0.5, 0, 0) | 1.0718 | 1.6481 | 1.9587 | 4.5631 | 4.7110 | 4.8040 |
| (0.5, 0.167, 0.5) | 1.0635 | 1.6595 | 1.9575 | 4.5569 | 4.7084 | 4.8070 |
| (0.5, 0.167, 0) | 1.0683 | 1.6584 | 1.9557 | 4.5571 | 4.7139 | 4.8050 |
| (0.5, 0.333, 0.5) | 1.0670 | 1.6801 | 1.9406 | 4.5450 | 4.7120 | 4.8096 |
| (0.5, 0.333, 0.25) | 1.0665 | 1.6790 | 1.9498 | 4.5451 | 4.7161 | 4.8088 |
| (0.5, 0.333, −0.25) | 1.0664 | 1.6798 | 1.9404 | 4.5452 | 4.7157 | 4.8078 |
| (0.5, 0.333, 0) | 1.0664 | 1.6788 | 1.9495 | 4.5453 | 4.7197 | 4.8070 |
| (0.5, 0.167, −0.25) | 1.0667 | 1.6594 | 1.9518 | 4.5570 | 4.7112 | 4.8056 |

BoltzTraP2 returned 2.1256 eV for the valence band's top and 4.3731 eV for the conduction band's bottom. Their difference is a gap of 2.248 eV, against 2.262 eV in the run that relaxed the cell, which had rVV10 and other settings. A semilocal gap is too narrow, and a hybrid functional widens it by mixing in exact exchange. In separate runs in our DFT code, the dielectric-dependent hybrid of r²SCAN made this state's gap 2.428 eV wider than r²SCAN did, so for transport the two sides were moved that much further apart. That matters only for carriers that heat excites across it, and leaves the masses as they are.

A series can swing between its points, so 28 further k-points beside the edges were calculated and kept out of the fit:

| k | V1 calculated | V1 fitted | C1 calculated | C1 fitted |
| --- | --- | --- | --- | --- |
| (−0.004, 0.341, 0.018) | 2.1152 | 2.1152 | 4.3738 | 4.3739 |
| (0.02, 0.315, 0.013) | 2.1156 | 2.1156 | 4.3740 | 4.3741 |
| (0.012, 0.381, −0.048) | 2.1200 | 2.1200 | 4.3734 | 4.3735 |
| (0.051, 0.295, −0.088) | 2.1157 | 2.1157 | 4.3796 | 4.3797 |
| (−0.004, 0.341, 0.268) | 2.1162 | 2.1162 | 4.3739 | 4.3739 |
| (0.02, 0.315, 0.263) | 2.1167 | 2.1168 | 4.3741 | 4.3741 |
| (0.012, 0.381, 0.202) | 2.1206 | 2.1206 | 4.3735 | 4.3735 |
| (0.051, 0.295, 0.162) | 2.1160 | 2.1160 | 4.3797 | 4.3797 |
| (−0.004, 0.341, −0.482) | 2.1178 | 2.1178 | 4.3739 | 4.3739 |
| (0.02, 0.315, −0.487) | 2.1182 | 2.1181 | 4.3741 | 4.3741 |
| (0.012, 0.381, 0.452) | 2.1222 | 2.1222 | 4.3735 | 4.3736 |
| (0.051, 0.295, 0.412) | 2.1177 | 2.1177 | 4.3798 | 4.3798 |
| (−0.004, 0.341, −0.232) | 2.1168 | 2.1168 | 4.3739 | 4.3739 |
| (0.02, 0.315, −0.237) | 2.1171 | 2.1171 | 4.3741 | 4.3741 |
| (0.012, 0.381, −0.298) | 2.1217 | 2.1217 | 4.3735 | 4.3735 |
| (0.051, 0.295, −0.338) | 2.1175 | 2.1175 | 4.3797 | 4.3798 |
| (−0.004, −0.493, 0.018) | 2.1232 | 2.1232 | 4.3732 | 4.3731 |
| (0.02, 0.481, 0.013) | 2.1228 | 2.1227 | 4.3742 | 4.3742 |
| (0.012, −0.453, −0.048) | 2.1217 | 2.1216 | 4.3738 | 4.3738 |
| (0.051, 0.462, −0.088) | 2.1199 | 2.1198 | 4.3808 | 4.3809 |
| (−0.004, −0.493, 0.268) | 2.1245 | 2.1245 | 4.3733 | 4.3733 |
| (0.02, 0.481, 0.263) | 2.1242 | 2.1242 | 4.3744 | 4.3744 |
| (0.012, −0.453, 0.202) | 2.1228 | 2.1228 | 4.3739 | 4.3740 |
| (0.051, 0.462, 0.162) | 2.1208 | 2.1208 | 4.3808 | 4.3809 |
| (−0.004, −0.493, −0.482) | 2.1255 | 2.1256 | 4.3733 | 4.3733 |
| (0.02, 0.481, −0.487) | 2.1251 | 2.1251 | 4.3744 | 4.3744 |
| (0.012, −0.453, 0.452) | 2.1241 | 2.1241 | 4.3740 | 4.3740 |
| (0.051, 0.462, 0.412) | 2.1224 | 2.1224 | 4.3810 | 4.3810 |

Over all the bands, weighted by how near each level is to its edge, the root mean square miss is 0.1 meV. The series doesn't overshoot the calculated edges.

### Valleys and band edges

A valley is a minimum of a band's distance from the gap. Minima with a barrier of under 15 meV between them count as one valley, which is placed at a point of symmetry if it holds one, and its depth is that of its lowest point. These lie within 0.3 eV of their edge. Copies are those that symmetry makes, less any that are joined in that way, and more copies or bands hold more carriers at the same energy.

| Carriers | k | Depth (eV) | Copies | Bands |
| --- | --- | --- | --- | --- |
| holes | (0, 0.5, 0.5) | 0.000 | 1 | 1 |
| electrons | (0, 0.5, 0) | 0.000 | 1 | 1 |

The highest valence band is 0.19 eV wide among the calculated points, and the lowest conduction band 0.19 eV.

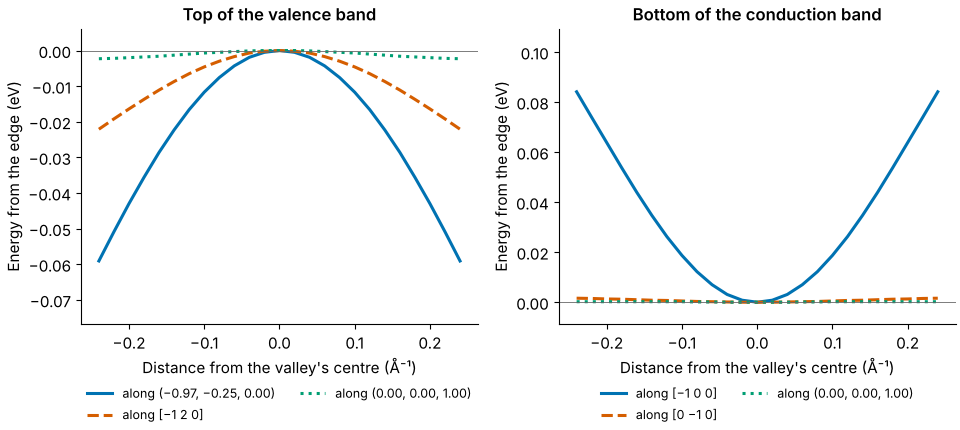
The interpolated bands of Ti2Sn3S7O28 (F1) near each edge, in r²SCAN, along the three principal axes of that side's conductivity. Thick lines are the band at the edge, and thin ones any of the next three that come into view. The two panels have their own scales.

The band at the holes' edge, in eV from that edge, through k = (0, 0.5, 0.5):

| Distance (Å⁻¹) | Along (−0.97, −0.25, 0.00) | Along [−1 2 0] | Along (0.00, 0.00, 1.00) |
| --- | --- | --- | --- |
| −0.24 | −0.0591 | −0.0221 | −0.0023 |
| −0.22 | −0.0509 | −0.0192 | −0.0022 |
| −0.20 | −0.0430 | −0.0164 | −0.0020 |
| −0.18 | −0.0356 | −0.0137 | −0.0018 |
| −0.16 | −0.0286 | −0.0111 | −0.0016 |
| −0.14 | −0.0223 | −0.0087 | −0.0013 |
| −0.12 | −0.0166 | −0.0065 | −0.0010 |
| −0.10 | −0.0117 | −0.0046 | −0.0007 |
| −0.08 | −0.0076 | −0.0030 | −0.0005 |
| −0.06 | −0.0043 | −0.0017 | −0.0003 |
| −0.04 | −0.0019 | −0.0007 | −0.0001 |
| −0.02 | −0.0005 | −0.0002 | 0.0000 |
| 0.00 | 0.0000 | 0.0000 | 0.0000 |
| 0.02 | −0.0005 | −0.0002 | 0.0000 |
| 0.04 | −0.0019 | −0.0007 | −0.0001 |
| 0.06 | −0.0043 | −0.0017 | −0.0003 |
| 0.08 | −0.0076 | −0.0030 | −0.0005 |
| 0.10 | −0.0117 | −0.0046 | −0.0007 |
| 0.12 | −0.0166 | −0.0065 | −0.0010 |
| 0.14 | −0.0223 | −0.0087 | −0.0013 |
| 0.16 | −0.0286 | −0.0111 | −0.0016 |
| 0.18 | −0.0356 | −0.0137 | −0.0018 |
| 0.20 | −0.0430 | −0.0164 | −0.0020 |
| 0.22 | −0.0509 | −0.0192 | −0.0022 |
| 0.24 | −0.0591 | −0.0221 | −0.0023 |

Its rise is its mean move away from the gap at ±0.04 Å⁻¹, and a parabola has m/mₑ = 3.81 eV Å² × k² over that rise. These masses are the fitted series' at this one point, and the next section's average over all the warm carriers.

| Along | Rise (meV) | Mass (mₑ) |
| --- | --- | --- |
| (−0.97, −0.25, 0.00) | 1.90 | 3.2 |
| [−1 2 0] | 0.70 | 8.7 |
| (0.00, 0.00, 1.00) | 0.10 | flat |

The band at the electrons' edge, in eV from that edge, through k = (0, 0.5, 0):

| Distance (Å⁻¹) | Along [−1 0 0] | Along [0 −1 0] | Along (0.00, 0.00, 1.00) |
| --- | --- | --- | --- |
| −0.24 | 0.0841 | 0.0016 | 0.0002 |
| −0.22 | 0.0739 | 0.0015 | 0.0002 |
| −0.20 | 0.0638 | 0.0013 | 0.0002 |
| −0.18 | 0.0537 | 0.0012 | 0.0002 |
| −0.16 | 0.0439 | 0.0010 | 0.0002 |
| −0.14 | 0.0347 | 0.0008 | 0.0002 |
| −0.12 | 0.0262 | 0.0007 | 0.0002 |
| −0.10 | 0.0187 | 0.0005 | 0.0002 |
| −0.08 | 0.0122 | 0.0003 | 0.0001 |
| −0.06 | 0.0070 | 0.0002 | 0.0001 |
| −0.04 | 0.0031 | 0.0001 | 0.0000 |
| −0.02 | 0.0008 | 0.0000 | 0.0000 |
| 0.00 | 0.0000 | 0.0000 | 0.0000 |
| 0.02 | 0.0008 | 0.0000 | 0.0000 |
| 0.04 | 0.0031 | 0.0001 | 0.0000 |
| 0.06 | 0.0070 | 0.0002 | 0.0001 |
| 0.08 | 0.0122 | 0.0003 | 0.0001 |
| 0.10 | 0.0187 | 0.0005 | 0.0002 |
| 0.12 | 0.0262 | 0.0007 | 0.0002 |
| 0.14 | 0.0347 | 0.0008 | 0.0002 |
| 0.16 | 0.0439 | 0.0010 | 0.0002 |
| 0.18 | 0.0537 | 0.0012 | 0.0002 |
| 0.20 | 0.0638 | 0.0013 | 0.0002 |
| 0.22 | 0.0739 | 0.0015 | 0.0002 |
| 0.24 | 0.0841 | 0.0016 | 0.0002 |

Its rises and masses are found in the same way.

| Along | Rise (meV) | Mass (mₑ) |
| --- | --- | --- |
| [−1 0 0] | 3.10 | 2.0 |
| [0 −1 0] | 0.10 | flat |
| (0.00, 0.00, 1.00) | 0.00 | flat |

### Effective masses

The mass that counts for conduction averages over every valley and band that the carriers occupy. With one time τ between collisions, σ = ne²τ/m, so the calculated σ/τ and n give the tensor 1/m without any knowledge of τ.

For holes at 300 K, BoltzTraP2 returned these densities and conductivities, with σ/τ in 10¹⁶ S/(m s):

| Fermi level into the band (eV) | Holes per cm³ | xx | xy | xz | yy | yz | zz |
| --- | --- | --- | --- | --- | --- | --- | --- |
| −0.280 | 1.11×10¹⁶ | 0.0061 | 0.0012 | 0.0000 | 0.0019 | 0.0000 | 0.0000 |
| −0.260 | 2.40×10¹⁶ | 0.0131 | 0.0026 | 0.0000 | 0.0041 | 0.0000 | 0.0001 |
| −0.240 | 5.21×10¹⁶ | 0.0284 | 0.0056 | 0.0001 | 0.0088 | 0.0000 | 0.0002 |
| −0.220 | 1.13×10¹⁷ | 0.0617 | 0.0120 | 0.0001 | 0.0190 | 0.0000 | 0.0003 |
| −0.200 | 2.45×10¹⁷ | 0.1337 | 0.0261 | 0.0003 | 0.0412 | 0.0000 | 0.0007 |
| −0.180 | 5.30×10¹⁷ | 0.2896 | 0.0566 | 0.0007 | 0.0894 | 0.0000 | 0.0016 |
| −0.160 | 1.15×10¹⁸ | 0.6274 | 0.1225 | 0.0015 | 0.1935 | 0.0000 | 0.0034 |
| −0.140 | 2.49×10¹⁸ | 1.3583 | 0.2650 | 0.0032 | 0.4187 | −0.0001 | 0.0073 |
| −0.120 | 5.38×10¹⁸ | 2.9360 | 0.5719 | 0.0069 | 0.9038 | −0.0001 | 0.0157 |
| −0.100 | 1.16×10¹⁹ | 6.3259 | 1.2278 | 0.0149 | 1.9414 | −0.0002 | 0.0338 |
| −0.080 | 2.49×10¹⁹ | 13.5365 | 2.6077 | 0.0318 | 4.1274 | −0.0004 | 0.0720 |
| −0.060 | 5.26×10¹⁹ | 28.5552 | 5.4145 | 0.0669 | 8.5885 | −0.0004 | 0.1507 |

Between those rows, the 1.0×10¹⁷ holes per cm³ of a net doping of 10¹⁷ have this σ/τ, in the same unit:

```
    0.054640     0.010674     0.000128
    0.010674     0.016863    -0.000002
    0.000128    -0.000002     0.000293
```

Dividing by ne²/mₑ = 0.2818, also in that unit, gives 1/m in 1/mₑ:

```
    0.19390     0.03788     0.00046
    0.03788     0.05984    -0.00001
    0.00046    -0.00001     0.00104
```

Its principal masses are 4.9 along (0.97, 0.25, 0.00), 20 along [−1 2 0] and over 30 along (0.00, 0.00, 1.00). The conductivity mass of grains side by side is their harmonic mean, 11.8 mₑ. The Fermi level lies 0.223 eV from the edge, inside the gap, where one parabolic band of free electrons would hold 4.48×10¹⁵ per cm³. The density-of-states mass is therefore (1.00×10¹⁷/4.48×10¹⁵)^(2/3) = 7.93 mₑ.

With four different tenths of the k-points left out of the fit, though never the two at the edges, the conductivity mass is 11.79, 11.78, 11.79 and 11.78. Its largest change, 0.019 mₑ, is taken as the error from the sampling.

For electrons at 300 K, BoltzTraP2 returned these densities and conductivities, with σ/τ in 10¹⁶ S/(m s):

| Fermi level into the band (eV) | Electrons per cm³ | xx | xy | xz | yy | yz | zz |
| --- | --- | --- | --- | --- | --- | --- | --- |
| −0.280 | 1.16×10¹⁶ | 0.0138 | 0.0000 | 0.0000 | 0.0001 | 0.0000 | 0.0000 |
| −0.260 | 2.51×10¹⁶ | 0.0298 | 0.0000 | 0.0001 | 0.0002 | 0.0000 | 0.0000 |
| −0.240 | 5.44×10¹⁶ | 0.0647 | 0.0001 | 0.0001 | 0.0005 | 0.0000 | 0.0000 |
| −0.220 | 1.18×10¹⁷ | 0.1401 | 0.0001 | 0.0002 | 0.0011 | 0.0000 | 0.0000 |
| −0.200 | 2.55×10¹⁷ | 0.3037 | 0.0002 | 0.0005 | 0.0024 | 0.0000 | 0.0000 |
| −0.180 | 5.54×10¹⁷ | 0.6581 | 0.0005 | 0.0011 | 0.0051 | 0.0000 | 0.0000 |
| −0.160 | 1.20×10¹⁸ | 1.4254 | 0.0011 | 0.0024 | 0.0111 | 0.0000 | 0.0000 |
| −0.140 | 2.60×10¹⁸ | 3.0842 | 0.0025 | 0.0053 | 0.0241 | 0.0000 | 0.0000 |
| −0.120 | 5.61×10¹⁸ | 6.6597 | 0.0053 | 0.0114 | 0.0520 | −0.0001 | 0.0001 |
| −0.100 | 1.21×10¹⁹ | 14.3159 | 0.0110 | 0.0245 | 0.1120 | −0.0002 | 0.0001 |
| −0.080 | 2.57×10¹⁹ | 30.4845 | 0.0224 | 0.0522 | 0.2390 | −0.0003 | 0.0002 |
| −0.060 | 5.40×10¹⁹ | 63.6568 | 0.0417 | 0.1091 | 0.5018 | −0.0007 | 0.0005 |

Between those rows, the 1.0×10¹⁷ electrons per cm³ of a net doping of 10¹⁷ have this σ/τ, in the same unit:

```
    0.118893     0.000096     0.000204
    0.000096     0.000928    -0.000001
    0.000204    -0.000001     0.000001
```

Dividing by ne²/mₑ = 0.2818, also in that unit, gives 1/m in 1/mₑ:

```
    0.42191     0.00034     0.00072
    0.00034     0.00329     0.00000
    0.00072     0.00000     0.00000
```

Its principal masses are 2.4 along [1 0 0], over 30 along [0 1 0] and over 30 along (0.00, 0.00, 1.00). The conductivity mass of grains side by side is their harmonic mean, 7.06 mₑ. The Fermi level lies 0.224 eV from the edge, inside the gap, where one parabolic band of free electrons would hold 4.29×10¹⁵ per cm³. The density-of-states mass is therefore (1.00×10¹⁷/4.29×10¹⁵)^(2/3) = 8.16 mₑ.

With four different tenths of the k-points left out of the fit, though never the two at the edges, the conductivity mass is 7.056, 7.060, 7.059 and 7.059. Its largest change, 0.0051 mₑ, is taken as the error from the sampling. BoltzTraP2's four fits and sums, for both carriers, took 11 s on 4 CPUs (AMD EPYC).

Hotter carriers reach further from the edge, where a band is no longer a parabola and other valleys begin:

| Carriers | T (K) | Lightest | Middle | Heaviest | Conductivity mass | Density-of-states mass |
| --- | --- | --- | --- | --- | --- | --- |
| holes | 300 | 4.91 | 20.0 | over 30 | 11.8 | 7.93 |
| holes | 600 | 6.70 | over 30 | over 30 | 16.8 | 6.07 |
| holes | 900 | 8.86 | over 30 | over 30 | 22.6 | 5.01 |
| electrons | 300 | 2.37 | over 30 | over 30 | 7.06 | 8.16 |
| electrons | 600 | 3.35 | over 30 | over 30 | 9.93 | 5.61 |
| electrons | 900 | 4.77 | over 30 | over 30 | 14.1 | 4.65 |

### Polarons

A carrier in a polar crystal polarises the ions round it, and drags that cloud along. The coupling comes from the gap between the electronic permittivity ε∞ and the static one ε₀, which were calculated with the infrared response:

```
    3.173     0.003    -0.037
    0.003     3.068    -0.001
   -0.037    -0.001     3.144
```

```
   11.118    -1.341    -1.266
   -1.341     9.928     0.998
   -1.266     0.998     9.415
```

For long waves along x, y and z the longitudinal modes are the zeros of ε(ω), and each contributes a part of 1/ε∞ − 1/ε₀, here divided by three for the mean over the directions. The strongest are:

| Wave along | Energy (meV) | Frequency (THz) | Part of 1/ε∞ − 1/ε₀ |
| --- | --- | --- | --- |
| x | 46.0 | 11.11 | 0.0122 |
| y | 53.1 | 12.83 | 0.0077 |
| x | 148.6 | 35.93 | 0.0073 |
| z | 144.5 | 34.94 | 0.0071 |
| x | 48.2 | 11.65 | 0.0057 |
| z | 23.8 | 5.75 | 0.0050 |
| x | 146.7 | 35.48 | 0.0041 |
| y | 22.5 | 5.44 | 0.0039 |
| z | 40.2 | 9.72 | 0.0039 |
| z | 37.9 | 9.17 | 0.0039 |
| y | 167.3 | 40.45 | 0.0038 |
| y | 10.0 | 2.42 | 0.0032 |
| y | 43.4 | 10.49 | 0.0032 |
| y | 161.0 | 38.94 | 0.0031 |
| z | 42.9 | 10.39 | 0.0031 |
| z | 153.7 | 37.17 | 0.0029 |
| y | 158.2 | 38.26 | 0.0028 |
| z | 161.1 | 38.96 | 0.0028 |
| x | 54.7 | 13.22 | 0.0026 |
| y | 148.5 | 35.90 | 0.0026 |
| x | 131.6 | 31.81 | 0.0025 |
| x | 6.6 | 1.59 | 0.0024 |
| y | 146.1 | 35.33 | 0.0023 |
| x | 54.3 | 13.14 | 0.0023 |
| x | 127.0 | 30.72 | 0.0022 |
| z | 98.1 | 23.73 | 0.0020 |
| z | 5.0 | 1.22 | 0.0020 |
| y | 48.6 | 11.75 | 0.0019 |
| y | 14.8 | 3.58 | 0.0019 |
| z | 140.6 | 33.99 | 0.0018 |

All of them add up to 0.2208. They are replaced by the one phonon that a slow carrier would absorb as often, which is 34.6 meV at 300 K.

For holes, with their conductivity mass at 300 K, Fröhlich's coupling is α = (1/ε∞ − 1/ε₀) √(m Ry/ħω) = 0.2208 × √(11.8 × 13.606/0.0346) = 15.03. Feynman's model ties the carrier by a spring to a second particle that stands for the cloud, and chooses its two frequencies v and w, in units of ω, to make the energy least. At 0 K they are 30.20 and 1.08, which binds the polaron by 927 meV. At 300 K the free energy is least for 33.86 and 1.58. The length √(ħ/mω) is 4.3 Å, so the radius is 4.3 × √(3v/(2(v² − w²))) = 0.91 Å. That is under 5 Å, no more than a few bonds, so the continuum fails: its binding isn't to be believed, and its mass and mobility aren't given. Such a carrier is likely to trap itself on one site and move by hopping.

For electrons, with their conductivity mass at 300 K, Fröhlich's coupling is α = (1/ε∞ − 1/ε₀) √(m Ry/ħω) = 0.2208 × √(7.06 × 13.606/0.0346) = 11.63. Feynman's model ties the carrier by a spring to a second particle that stands for the cloud, and chooses its two frequencies v and w, in units of ω, to make the energy least. At 0 K they are 17.42 and 1.14, which binds the polaron by 596 meV. At 300 K the free energy is least for 21.38 and 1.94. The length √(ħ/mω) is 5.6 Å, so the radius is 5.6 × √(3v/(2(v² − w²))) = 1.5 Å. That is under 5 Å, no more than a few bonds, so the continuum fails: its binding isn't to be believed, and its mass and mobility aren't given. Such a carrier is likely to trap itself on one site and move by hopping.

| Carriers | T (K) | Phonon (meV) | α | v | w | Radius (Å) |
| --- | --- | --- | --- | --- | --- | --- |
| holes | 300 | 34.6 | 15.03 | 33.86 | 1.58 | 0.91 |
| holes | 600 | 38.4 | 14.25 | 33.20 | 3.22 | 0.88 |
| holes | 900 | 39.2 | 14.11 | 35.77 | 5.71 | 0.84 |
| electrons | 300 | 34.6 | 11.63 | 21.38 | 1.94 | 1.5 |
| electrons | 600 | 38.4 | 11.03 | 22.62 | 4.26 | 1.4 |
| electrons | 900 | 39.2 | 10.92 | 26.18 | 7.38 | 1.3 |

The model takes one round, parabolic band, with its mass at 300 K in every row, and one phonon, and leaves out the short-range pull of the lattice, which can trap a carrier even where the radius is large.

### The undoped crystal, and its dopants

A band holds carriers as N = 2(m kT/2πħ²)^(3/2) levels at its edge would, with m the density-of-states mass above. Heat then excites nᵢ = √(N_c N_v) exp(−E_g/2kT) of each kind. The gap is 2.248 + 2.428 = 4.676 eV, with the correction from the dielectric-dependent hybrid of r²SCAN, and is kept at its value for atoms at rest. Hybrids differ in how much exact exchange they mix in, and so in the gap. In the calculation of this polymorph's optics, HSE06 widens it by 3.385 − 2.423 = 0.962 eV. That would multiply nᵢ at 300 K by exp((2.428 − 0.962) eV/2kT), which is about 2.1×10¹², and shows how uncertain nᵢ is.

| T (K) | N_c (per cm³) | N_v (per cm³) | E_g/2kT | nᵢ (per cm³) | Fermi level above the valence top (eV) |
| --- | --- | --- | --- | --- | --- |
| 300 | 5.85×10²⁰ | 5.60×10²⁰ | 90.43 | 3.06×10⁻¹⁹ | 2.337 |
| 600 | 9.44×10²⁰ | 1.06×10²¹ | 45.21 | 23.1 | 2.341 |
| 900 | 1.31×10²¹ | 1.46×10²¹ | 30.14 | 1.12×10⁸ | 2.342 |

A singly charged acceptor that kept the band's shape would hold one of its holes as a hydrogen atom does. With the mean static permittivity of 10.15, it is bound by 13.606 eV × 11.8/10.15² = 1550 meV, at a radius of 0.529 Å × 10.15/11.8 = 0.46 Å. That is under 5 Å, too small for this picture, so the real level depends on the dopant and is likely to be deep.

A singly charged donor that kept the band's shape would hold one of its electrons as a hydrogen atom does. With the mean static permittivity of 10.15, it is bound by 13.606 eV × 7.06/10.15² = 931 meV, at a radius of 0.529 Å × 10.15/7.06 = 0.76 Å. That is under 5 Å, too small for this picture, so the real level depends on the dopant and is likely to be deep.

### Limits

A mass's error bar is its largest change when a tenth of the k-points is left out of the fit. That covers the sampling alone, and not the functional or the model. No Boltzmann mobility is given for holes. The holes' conductivity mass is over 3 electron masses, so they would go only about an atomic spacing between collisions, and band transport doesn't describe them. No Boltzmann mobility is given for electrons. The electrons' conductivity mass is over 3 electron masses, so they would go only about an atomic spacing between collisions, and band transport doesn't describe them. Whether the crystal can be doped is a question for its defects.
